# Thermal conductivity of the lattice: MnAg2B12O21, polymorph S1

The DFT runs are in VASP (r²SCAN+rVV10).

The nominal charges in MnAg2B12O21 are Mn +2, Ag +2, B +3 and O -2.

The phonons here are calculated in the learned interatomic potential that was used for the structure search.

Phonons carry heat in two ways. Each mode travels as a particle until it is scattered, which gives κ = Σ c·v·v·τ/V from its heat capacity c, group velocity v and lifetime τ. Where branches lie closer together than their widths, heat also passes between them like a wave. That second part, the coherence, comes from the terms of the Green–Kubo formula that join two different branches at one wave vector, each weighted by a Lorentzian of their difference in frequency with the sum of their widths. It is negligible in simple crystals, but its share grows with temperature, and it can dominate in large or soft cells. Both need the modes' widths, and so the cubic part of the energy.

## Polymorph S1

The structure (36 atoms in the primitive cell) is at rest in the potential, and its harmonic constants come from a supercell of 3528 atoms.

### How anharmonic it is

Six supercells were drawn at each temperature from the harmonic phonons' own distribution of displacements, with zero-point motion and without modes under 0.3 THz. The measure is the rms of the force that the harmonic constants miss, over the rms of the whole force. The test's supercell is smaller than the phonons', and has harmonic constants of its own. Perturbation theory is taken here to be rough where that passes 0.4.

| T (K) | All atoms | B | O | Mn | Ag |
| --- | --- | --- | --- | --- | --- |
| 100 | 0.211 | 0.210 | 0.214 | 0.156 | 0.196 |
| 300 | 0.241 | 0.236 | 0.246 | 0.177 | 0.349 |
| 600 | 0.310 | 0.278 | 0.330 | 0.278 | 0.503 |

### Third-order force constants

Each atom of the primitive cell was moved by ±0.03 Å along each axis, together with each atom within 4.80 Å of it, in a supercell of 216 atoms. That took 59,184 supercells. From the force F on a third atom, Φ = −[F(+,+) − F(+,−) − F(−,+) + F(−,−)]/(4h²), where h is the step. The constants were kept for the 35,736 ordered sets of three atoms, the first in the primitive cell, that all lie within that range of one another. They should not depend on the order of the three, and averaging over the orders changed them by 0.26%. They should also sum to zero over any one atom, since moving the whole crystal costs nothing. The cut-off breaks that rule slightly, and restoring it changed them by 0.72%.

### Widths

A mode decays into two others, or merges with one, at a rate given by the golden rule, and its width is that rate over 2π. The sum runs over a mesh of 112 wave vectors, of which 22 are distinct, with tetrahedra for the conservation of energy. Natural isotopes add a width that doesn't depend on temperature. Widths here are full widths in THz, and a lifetime is τ = 1/(2π × width). These are the optical modes at Γ. The rule fails for a mode that is wider than its frequency, and overstates the isotopes' width in a flat branch. Modes within 0.005 THz, as those are that symmetry makes equal, share their mean width. No separate long-range electric term is added to the phonons, so the splitting of longitudinal from transverse optical modes is missing at Γ and rough near it.

| Mode | THz | Width at 100 K | 300 K | 600 K | From isotopes | Lifetime at 300 K (ps) |
| --- | --- | --- | --- | --- | --- | --- |
| 4 | 1.05 | 0.0416 | 0.1428 | 0.2917 | 0.0000 | 1.11 |
| 5 | 1.06 | 0.0500 | 0.1726 | 0.3526 | 0.0000 | 0.922 |
| 6 | 1.20 | 0.0174 | 0.0581 | 0.1181 | 0.0001 | 2.73 |
| 7 | 1.82 | 0.0136 | 0.0461 | 0.0937 | 0.0001 | 3.45 |
| 8 | 2.94 | 0.0367 | 0.1380 | 0.2839 | 0.0002 | 1.15 |
| 9 | 3.01 | 0.0380 | 0.1225 | 0.2481 | 0.0010 | 1.29 |
| 10 | 3.01 | 0.0380 | 0.1225 | 0.2481 | 0.0010 | 1.29 |
| 11 | 3.34 | 0.0457 | 0.1524 | 0.3103 | 0.0002 | 1.04 |
| 12 | 3.35 | 0.0486 | 0.1613 | 0.3280 | 0.0002 | 0.985 |
| 13 | 3.79 | 0.0713 | 0.2400 | 0.4932 | 0.0002 | 0.663 |
| 14 | 3.90 | 0.0506 | 0.1715 | 0.3497 | 0.0008 | 0.924 |
| 15 | 3.91 | 0.0612 | 0.2114 | 0.4315 | 0.0007 | 0.750 |
| 16 | 4.64 | 0.0454 | 0.1614 | 0.3330 | 0.0000 | 0.986 |
| 17 | 5.19 | 0.0551 | 0.1700 | 0.3486 | 0.0003 | 0.935 |
| 18 | 5.20 | 0.0571 | 0.1732 | 0.3534 | 0.0003 | 0.918 |
| 19 | 5.96 | 0.0640 | 0.1975 | 0.4055 | 0.0002 | 0.805 |
| 20 | 6.55 | 0.0665 | 0.2155 | 0.4567 | 0.0008 | 0.736 |
| 21 | 6.55 | 0.0554 | 0.1837 | 0.3965 | 0.0006 | 0.863 |
| 22 | 6.91 | 0.0751 | 0.2359 | 0.4889 | 0.0006 | 0.673 |
| 23 | 6.91 | 0.0751 | 0.2359 | 0.4889 | 0.0006 | 0.673 |
| 24 | 7.30 | 0.0608 | 0.1771 | 0.3617 | 0.0007 | 0.895 |
| 25 | 8.65 | 0.0361 | 0.1206 | 0.2602 | 0.0011 | 1.31 |
| 26 | 8.67 | 0.0379 | 0.1178 | 0.2545 | 0.0011 | 1.34 |
| 27 | 8.67 | 0.0379 | 0.1178 | 0.2545 | 0.0011 | 1.34 |
| 28 | 8.98 | 0.0459 | 0.1429 | 0.3046 | 0.0000 | 1.11 |
| 29 | 8.98 | 0.0459 | 0.1429 | 0.3046 | 0.0000 | 1.11 |
| 30 | 9.04 | 0.0409 | 0.1109 | 0.2261 | 0.0002 | 1.43 |
| 31 | 9.60 | 0.1103 | 0.2823 | 0.5735 | 0.0013 | 0.561 |
| 32 | 9.73 | 0.0323 | 0.1025 | 0.2234 | 0.0015 | 1.53 |
| 33 | 9.73 | 0.0323 | 0.1025 | 0.2234 | 0.0015 | 1.53 |
| 34 | 9.83 | 0.0421 | 0.1240 | 0.2619 | 0.0018 | 1.26 |
| 35 | 10.65 | 0.0524 | 0.1499 | 0.3183 | 0.0027 | 1.04 |
| 36 | 10.65 | 0.0524 | 0.1499 | 0.3183 | 0.0027 | 1.04 |
| 37 | 11.63 | 0.0325 | 0.1013 | 0.2206 | 0.0000 | 1.57 |
| 38 | 11.68 | 0.0467 | 0.1524 | 0.3454 | 0.0000 | 1.04 |
| 39 | 11.68 | 0.0467 | 0.1524 | 0.3454 | 0.0000 | 1.04 |
| 40 | 12.17 | 0.0405 | 0.1820 | 0.4373 | 0.0025 | 0.863 |
| 41 | 13.62 | 0.0493 | 0.1641 | 0.3665 | 0.0000 | 0.970 |
| 42 | 13.63 | 0.0509 | 0.1672 | 0.3730 | 0.0000 | 0.952 |
| 43 | 14.35 | 0.0411 | 0.1104 | 0.2317 | 0.0146 | 1.27 |
| 44 | 14.35 | 0.0411 | 0.1104 | 0.2317 | 0.0146 | 1.27 |
| 45 | 15.18 | 0.0457 | 0.1277 | 0.2763 | 0.0059 | 1.19 |
| 46 | 15.18 | 0.0457 | 0.1277 | 0.2763 | 0.0059 | 1.19 |
| 47 | 15.32 | 0.0364 | 0.1105 | 0.2500 | 0.0033 | 1.40 |
| 48 | 15.34 | 0.0417 | 0.1038 | 0.2143 | 0.0183 | 1.30 |
| 49 | 16.94 | 0.0290 | 0.0729 | 0.1516 | 0.1028 | 0.906 |
| 50 | 17.90 | 0.0218 | 0.0796 | 0.1756 | 0.0128 | 1.72 |
| 51 | 18.03 | 0.0396 | 0.1051 | 0.2218 | 0.0000 | 1.51 |
| 52 | 18.03 | 0.0396 | 0.1051 | 0.2218 | 0.0000 | 1.51 |
| 53 | 18.23 | 0.0728 | 0.1650 | 0.3333 | 0.0849 | 0.637 |
| 54 | 18.23 | 0.0728 | 0.1650 | 0.3333 | 0.0849 | 0.637 |
| 55 | 18.76 | 0.0654 | 0.1651 | 0.3429 | 0.0129 | 0.894 |
| 56 | 18.86 | 0.0121 | 0.0400 | 0.0862 | 0.0913 | 1.21 |
| 57 | 19.24 | 0.0436 | 0.0994 | 0.2018 | 0.5719 | 0.237 |
| 58 | 19.24 | 0.0436 | 0.0994 | 0.2018 | 0.5719 | 0.237 |
| 59 | 19.87 | 0.0419 | 0.1015 | 0.2113 | 0.0772 | 0.890 |
| 60 | 19.87 | 0.0419 | 0.1015 | 0.2113 | 0.0772 | 0.890 |
| 61 | 20.14 | 0.0437 | 0.1040 | 0.2151 | 0.1159 | 0.724 |
| 62 | 20.15 | 0.0520 | 0.1170 | 0.2392 | 0.1099 | 0.701 |
| 63 | 20.17 | 0.0238 | 0.0760 | 0.1624 | 0.1490 | 0.707 |
| 64 | 20.64 | 0.0664 | 0.1746 | 0.3744 | 0.0121 | 0.853 |
| 65 | 20.64 | 0.0664 | 0.1746 | 0.3744 | 0.0121 | 0.853 |
| 66 | 21.03 | 0.1688 | 0.2850 | 0.5244 | 0.0096 | 0.540 |
| 67 | 21.03 | 0.1688 | 0.2850 | 0.5244 | 0.0096 | 0.540 |
| 68 | 21.36 | 0.0954 | 0.2066 | 0.4147 | 0.0063 | 0.747 |
| 69 | 21.44 | 0.0712 | 0.1582 | 0.3120 | 0.0160 | 0.913 |
| 70 | 22.19 | 0.1269 | 0.2262 | 0.4308 | 0.0192 | 0.648 |
| 71 | 22.19 | 0.1269 | 0.2262 | 0.4308 | 0.0192 | 0.648 |
| 72 | 22.66 | 0.1215 | 0.3768 | 0.8226 | 0.2340 | 0.261 |
| 73 | 24.52 | 0.1427 | 0.3016 | 0.5964 | 0.1041 | 0.392 |
| 74 | 24.52 | 0.1427 | 0.3016 | 0.5964 | 0.1041 | 0.392 |
| 75 | 25.41 | 0.2189 | 0.3541 | 0.6373 | 0.0000 | 0.450 |
| 76 | 25.41 | 0.2189 | 0.3541 | 0.6373 | 0.0000 | 0.450 |
| 77 | 25.46 | 0.3780 | 0.5693 | 0.9884 | 0.0123 | 0.274 |
| 78 | 26.43 | 0.2163 | 0.3681 | 0.6827 | 0.0879 | 0.349 |
| 79 | 26.43 | 0.2163 | 0.3681 | 0.6827 | 0.0879 | 0.349 |
| 80 | 26.59 | 0.1359 | 0.2396 | 0.4386 | 0.1570 | 0.401 |
| 81 | 27.07 | 0.0619 | 0.1188 | 0.2325 | 0.0035 | 1.30 |
| 82 | 29.10 | 0.1778 | 0.2907 | 0.5178 | 0.0000 | 0.548 |
| 83 | 29.10 | 0.2095 | 0.3243 | 0.5648 | 0.0009 | 0.489 |
| 84 | 30.00 | 0.0516 | 0.0858 | 0.1595 | 0.0081 | 1.70 |
| 85 | 30.55 | 0.1009 | 0.2443 | 0.5005 | 0.0657 | 0.513 |
| 86 | 30.71 | 0.1913 | 0.3744 | 0.7117 | 0.1074 | 0.330 |
| 87 | 30.71 | 0.1913 | 0.3744 | 0.7117 | 0.1074 | 0.330 |
| 88 | 33.38 | 0.1711 | 0.3574 | 0.7077 | 0.1298 | 0.327 |
| 89 | 33.39 | 0.2024 | 0.4075 | 0.7976 | 0.1277 | 0.297 |
| 90 | 33.46 | 0.1617 | 0.3607 | 0.7106 | 0.1126 | 0.336 |
| 91 | 35.06 | 0.4597 | 0.6339 | 1.0307 | 0.1434 | 0.205 |
| 92 | 35.09 | 0.3141 | 0.5495 | 0.9962 | 0.1295 | 0.234 |
| 93 | 35.09 | 0.3141 | 0.5495 | 0.9962 | 0.1295 | 0.234 |
| 94 | 35.70 | 0.2411 | 0.4240 | 0.7628 | 0.4414 | 0.184 |
| 95 | 36.95 | 0.3045 | 0.4479 | 0.7404 | 0.4984 | 0.168 |
| 96 | 36.95 | 0.3045 | 0.4479 | 0.7404 | 0.4984 | 0.168 |
| 97 | 40.55 | 0.1467 | 0.3113 | 0.5917 | 0.4477 | 0.210 |
| 98 | 41.01 | 0.1272 | 0.2401 | 0.4392 | 0.6357 | 0.182 |
| 99 | 41.01 | 0.1272 | 0.2401 | 0.4392 | 0.6357 | 0.182 |
| 100 | 41.40 | 0.1735 | 0.2670 | 0.4488 | 0.8244 | 0.146 |
| 101 | 41.40 | 0.1735 | 0.2670 | 0.4488 | 0.8244 | 0.146 |
| 102 | 42.78 | 0.2748 | 0.3807 | 0.6051 | 0.4364 | 0.195 |
| 103 | 43.38 | 0.2202 | 0.3912 | 0.6853 | 1.1963 | 0.100 |
| 104 | 43.39 | 0.2007 | 0.3500 | 0.6091 | 1.1879 | 0.103 |
| 105 | 43.86 | 0.2790 | 0.4521 | 0.7651 | 0.1144 | 0.281 |
| 106 | 44.48 | 0.1838 | 0.3173 | 0.5473 | 0.0001 | 0.502 |
| 107 | 44.48 | 0.1838 | 0.3173 | 0.5473 | 0.0001 | 0.502 |
| 108 | 44.59 | 0.2092 | 0.2993 | 0.4775 | 0.3410 | 0.249 |

Over the whole mesh at 300 K, with the branches numbered by frequency and the means weighted by heat capacity:

| Branch | Mean THz | Heat capacity (kJ/(m³ K)) | Mean speed (km/s) | Mean width (THz) | Particle conductivity (mW/(m K)) |
| --- | --- | --- | --- | --- | --- |
| 1 | 1.14 | 36.7 | 1.272 | 0.0470 | 91.0 |
| 2 | 1.36 | 37.7 | 1.121 | 0.0449 | 107.0 |
| 3 | 1.68 | 37.6 | 1.450 | 0.0683 | 73.6 |
| 4 | 1.93 | 37.8 | 1.330 | 0.0942 | 50.5 |
| 5 | 2.17 | 37.8 | 1.438 | 0.0960 | 58.2 |
| 6 | 2.38 | 37.7 | 1.567 | 0.1066 | 76.3 |
| 7 | 2.62 | 37.6 | 1.087 | 0.1120 | 34.7 |
| 8 | 2.84 | 37.5 | 0.522 | 0.1182 | 7.7 |
| 9 | 2.98 | 37.4 | 0.589 | 0.1284 | 7.4 |
| 10 | 3.10 | 37.4 | 0.595 | 0.1386 | 8.3 |
| 11 | 3.26 | 37.3 | 1.211 | 0.1462 | 31.7 |
| 12 | 3.51 | 37.2 | 1.386 | 0.1553 | 30.8 |
| 13 | 3.80 | 37.0 | 0.685 | 0.1911 | 6.8 |
| 14 | 3.98 | 36.9 | 0.707 | 0.2135 | 5.3 |
| 15 | 4.16 | 36.8 | 0.880 | 0.2268 | 8.5 |
| 16 | 4.41 | 36.6 | 1.379 | 0.2226 | 18.5 |
| 17 | 5.21 | 36.0 | 1.467 | 0.1885 | 25.5 |
| 18 | 5.61 | 35.7 | 1.581 | 0.2308 | 23.4 |
| 19 | 5.98 | 35.4 | 1.365 | 0.2583 | 18.1 |
| 20 | 6.34 | 35.0 | 1.277 | 0.2298 | 16.6 |
| 21 | 6.51 | 34.9 | 0.858 | 0.2426 | 6.5 |
| 22 | 6.87 | 34.5 | 1.604 | 0.2211 | 27.7 |
| 23 | 7.30 | 34.1 | 1.323 | 0.2318 | 16.4 |
| 24 | 7.62 | 33.8 | 1.233 | 0.2137 | 15.7 |
| 25 | 8.07 | 33.3 | 1.526 | 0.1649 | 28.9 |
| 26 | 8.42 | 32.9 | 1.009 | 0.1411 | 14.2 |
| 27 | 8.55 | 32.7 | 0.777 | 0.1318 | 9.8 |
| 28 | 8.77 | 32.5 | 0.473 | 0.1299 | 3.9 |
| 29 | 8.90 | 32.3 | 0.313 | 0.1339 | 1.5 |
| 30 | 9.21 | 31.9 | 0.639 | 0.1469 | 6.3 |
| 31 | 9.42 | 31.7 | 0.494 | 0.1385 | 3.7 |
| 32 | 9.62 | 31.4 | 0.328 | 0.1135 | 1.8 |
| 33 | 9.70 | 31.3 | 0.331 | 0.1245 | 1.8 |
| 34 | 9.81 | 31.2 | 0.525 | 0.1409 | 4.1 |
| 35 | 10.15 | 30.8 | 1.304 | 0.1555 | 20.8 |
| 36 | 10.64 | 30.1 | 1.195 | 0.1406 | 19.0 |
| 37 | 11.30 | 29.3 | 0.659 | 0.1240 | 7.0 |
| 38 | 11.89 | 28.5 | 0.993 | 0.1541 | 12.1 |
| 39 | 12.14 | 28.1 | 0.773 | 0.1620 | 6.5 |
| 40 | 12.49 | 27.6 | 0.805 | 0.1864 | 5.6 |
| 41 | 13.27 | 26.6 | 0.806 | 0.1436 | 7.1 |
| 42 | 13.44 | 26.3 | 0.769 | 0.1598 | 6.0 |
| 43 | 14.40 | 25.0 | 0.295 | 0.1503 | 0.9 |
| 44 | 14.50 | 24.8 | 0.399 | 0.1553 | 2.0 |
| 45 | 15.11 | 24.0 | 0.707 | 0.1324 | 7.0 |
| 46 | 15.30 | 23.7 | 0.424 | 0.1213 | 2.3 |
| 47 | 15.63 | 23.2 | 1.062 | 0.1058 | 17.0 |
| 48 | 15.77 | 23.0 | 1.155 | 0.1109 | 16.2 |
| 49 | 16.89 | 21.5 | 0.334 | 0.2096 | 3.1 |
| 50 | 17.19 | 21.0 | 1.543 | 0.1393 | 22.7 |
| 51 | 17.52 | 20.6 | 1.520 | 0.1465 | 25.3 |
| 52 | 17.83 | 20.2 | 0.510 | 0.1532 | 4.1 |
| 53 | 18.28 | 19.6 | 0.356 | 0.2173 | 0.7 |
| 54 | 18.36 | 19.5 | 0.296 | 0.2131 | 0.5 |
| 55 | 18.85 | 18.8 | 0.418 | 0.2055 | 1.0 |
| 56 | 19.03 | 18.6 | 0.483 | 0.3191 | 1.1 |
| 57 | 19.21 | 18.3 | 0.468 | 0.3778 | 0.9 |
| 58 | 19.33 | 18.2 | 0.440 | 0.4345 | 0.6 |
| 59 | 19.58 | 17.8 | 0.648 | 0.2663 | 1.7 |
| 60 | 19.72 | 17.7 | 0.723 | 0.2937 | 2.1 |
| 61 | 19.87 | 17.5 | 0.588 | 0.2904 | 1.2 |
| 62 | 20.06 | 17.2 | 0.486 | 0.2045 | 1.2 |
| 63 | 20.17 | 17.1 | 0.562 | 0.1888 | 1.9 |
| 64 | 20.66 | 16.5 | 1.366 | 0.1639 | 12.6 |
| 65 | 20.95 | 16.1 | 0.578 | 0.2234 | 1.8 |
| 66 | 21.11 | 15.9 | 0.513 | 0.2428 | 1.2 |
| 67 | 21.25 | 15.8 | 0.527 | 0.1722 | 1.6 |
| 68 | 21.41 | 15.6 | 0.459 | 0.1837 | 1.3 |
| 69 | 21.55 | 15.4 | 0.212 | 0.2104 | 0.2 |
| 70 | 22.35 | 14.5 | 1.089 | 0.2547 | 4.9 |
| 71 | 22.69 | 14.1 | 1.109 | 0.4002 | 8.7 |
| 72 | 23.20 | 13.5 | 2.757 | 0.2529 | 35.4 |
| 73 | 24.25 | 12.4 | 2.016 | 0.3656 | 11.3 |
| 74 | 24.53 | 12.1 | 0.721 | 0.4274 | 1.1 |
| 75 | 24.84 | 11.8 | 1.306 | 0.4025 | 3.1 |
| 76 | 25.59 | 11.0 | 0.507 | 0.4693 | 0.4 |
| 77 | 25.71 | 10.9 | 0.482 | 0.4826 | 0.4 |
| 78 | 26.03 | 10.6 | 1.229 | 0.3568 | 3.5 |
| 79 | 26.36 | 10.3 | 0.819 | 0.3624 | 1.6 |
| 80 | 26.54 | 10.1 | 0.566 | 0.3649 | 0.7 |
| 81 | 26.92 | 9.8 | 0.548 | 0.3263 | 1.1 |
| 82 | 29.28 | 7.9 | 0.443 | 0.6769 | 0.1 |
| 83 | 29.48 | 7.7 | 0.858 | 0.5474 | 0.8 |
| 84 | 29.92 | 7.4 | 0.668 | 0.6164 | 0.4 |
| 85 | 30.36 | 7.1 | 1.897 | 0.4347 | 4.3 |
| 86 | 31.07 | 6.6 | 1.640 | 0.5619 | 1.9 |
| 87 | 31.51 | 6.4 | 1.917 | 0.4303 | 3.3 |
| 88 | 32.65 | 5.7 | 2.580 | 0.5140 | 4.5 |
| 89 | 33.19 | 5.4 | 1.709 | 0.5305 | 2.5 |
| 90 | 33.69 | 5.1 | 0.530 | 0.8517 | 0.1 |
| 91 | 34.82 | 4.5 | 0.997 | 0.7924 | 0.4 |
| 92 | 35.05 | 4.4 | 1.013 | 0.7179 | 0.5 |
| 93 | 35.63 | 4.2 | 1.962 | 0.6619 | 1.7 |
| 94 | 36.22 | 3.9 | 1.998 | 0.5903 | 2.0 |
| 95 | 36.88 | 3.7 | 1.777 | 0.6900 | 1.1 |
| 96 | 37.69 | 3.4 | 2.402 | 0.6559 | 2.3 |
| 97 | 40.61 | 2.4 | 0.624 | 0.7217 | 0.1 |
| 98 | 41.01 | 2.3 | 0.447 | 1.3600 | 0.0 |
| 99 | 41.31 | 2.3 | 0.867 | 0.9203 | 0.2 |
| 100 | 41.72 | 2.2 | 1.406 | 0.7128 | 0.4 |
| 101 | 42.16 | 2.0 | 1.191 | 0.6909 | 0.3 |
| 102 | 42.69 | 1.9 | 1.150 | 0.7876 | 0.3 |
| 103 | 43.09 | 1.8 | 0.848 | 1.0200 | 0.1 |
| 104 | 43.32 | 1.8 | 0.755 | 1.0539 | 0.1 |
| 105 | 43.61 | 1.7 | 0.941 | 0.9160 | 0.1 |
| 106 | 44.70 | 1.5 | 0.552 | 1.0609 | 0.0 |
| 107 | 44.81 | 1.5 | 0.479 | 1.1367 | 0.0 |
| 108 | 45.31 | 1.4 | 1.596 | 0.6291 | 0.4 |

The heat capacity comes to 2.19 MJ/(m³ K), and the last column to 1.16 W/(m K). The mean mode moves at 0.94 km/s and has a width of 0.21 THz, against a mean spacing between branches of 45.86/108 = 0.42 THz. Weighted by the particle conductivity, the median speed is 1.83 km/s, the median lifetime 1.3 ps and the median mean free path 2.2 nm.

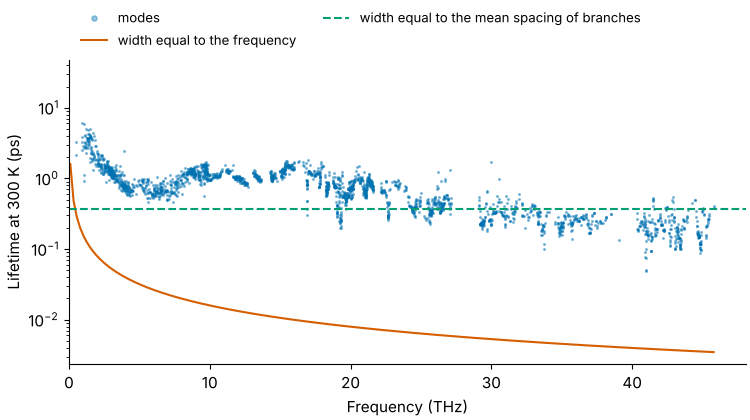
The lifetimes at 300 K of 2,372 modes of S1, picked at random from the mesh's distinct wave vectors. Modes below the dashed line overlap their neighbours, as do some above it where branches crowd. Below the solid line a mode would hardly oscillate, and none of those drawn lies there.

### The conductivity

Conductivities are in W/(m K). x, y and z are the Cartesian axes in which the conventional cell's unit vectors are a = (1.000, 0.000, 0.000), b = (−0.500, 0.866, 0.000), c = (0.000, 0.000, 1.000).

| T (K) | xx | yy | zz | yz | xz | xy | Mean as particles | Mean between branches | Mean in total | Width ÷ frequency, capped at 100%, mean by heat capacity |
| --- | --- | --- | --- | --- | --- | --- | --- | --- | --- | --- |
| 50 | 3.339 | 3.339 | 5.879 | 0.000 | 0.000 | 0.000 | 4.139 | 0.047 | 4.186 | 0.6% |
| 100 | 2.161 | 2.161 | 3.110 | 0.000 | 0.000 | 0.000 | 2.319 | 0.158 | 2.478 | 1.2% |
| 150 | 1.845 | 1.845 | 2.374 | 0.000 | 0.000 | 0.000 | 1.763 | 0.258 | 2.021 | 1.5% |
| 200 | 1.714 | 1.714 | 2.049 | 0.000 | 0.000 | 0.000 | 1.475 | 0.350 | 1.826 | 1.8% |
| 300 | 1.639 | 1.639 | 1.780 | 0.000 | 0.000 | 0.000 | 1.159 | 0.528 | 1.686 | 2.3% |
| 400 | 1.647 | 1.647 | 1.677 | 0.000 | 0.000 | 0.000 | 0.972 | 0.685 | 1.657 | 2.9% |
| 500 | 1.669 | 1.669 | 1.624 | 0.000 | 0.000 | 0.000 | 0.840 | 0.814 | 1.654 | 3.4% |
| 600 | 1.687 | 1.687 | 1.592 | 0.000 | 0.000 | 0.000 | 0.739 | 0.917 | 1.656 | 3.9% |
| 750 | 1.704 | 1.704 | 1.562 | 0.000 | 0.000 | 0.000 | 0.624 | 1.033 | 1.657 | 4.7% |
| 900 | 1.713 | 1.713 | 1.544 | 0.000 | 0.000 | 0.000 | 0.539 | 1.117 | 1.656 | 5.6% |

At 300 K the principal values are 1.64, 1.64 and 1.78, and the terms between branches give 31% of the mean. From 300 to 600 K the mean goes as T to the power −0.03, where particles with a classical heat capacity would give −1. The value at 50 K hangs on few modes, and is the least sure.

With the heat capacity C, the mean conductivity gives the diffusivity κ/C, which sets how fast a change of temperature spreads, and the effusivity √(κC), which sets how much heat a surface takes up.

| T (K) | κ (W/(m K)) | C (MJ/(m³ K)) | Diffusivity (mm²/s) | Effusivity (W √s/(m² K)) |
| --- | --- | --- | --- | --- |
| 100 | 2.48 | 0.811 | 3.06 | 1420 |
| 300 | 1.69 | 2.19 | 0.768 | 1920 |
| 600 | 1.66 | 3.26 | 0.508 | 2320 |

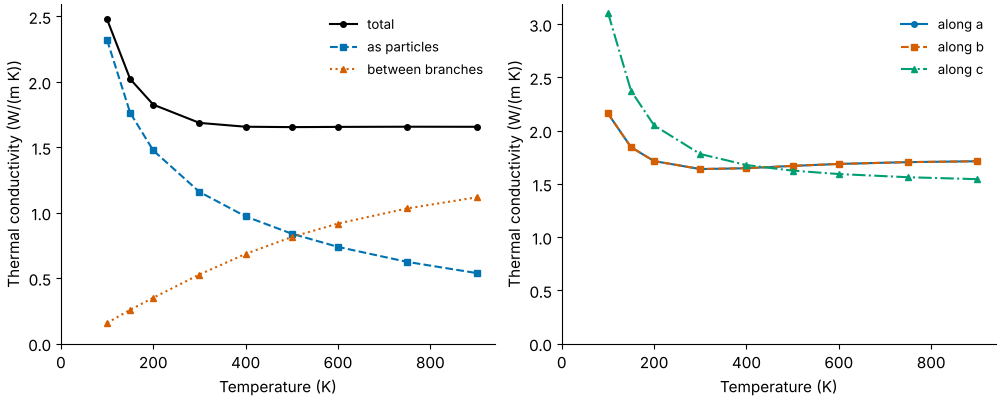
The lattice's thermal conductivity of S1, from the first run (on a mesh, with Lorentzian lines), as the mean over directions with its two parts (left), and in total along the conventional cell's axes (right).

### Which phonons carry it

| Frequency (THz) | Particle conductivity at 300 K (mW/(m K)) |
| --- | --- |
| 0.00 to 2.29 | 435.9 |
| 2.29 to 4.58 | 178.4 |
| 4.58 to 6.87 | 108.1 |
| 6.87 to 9.16 | 103.5 |
| 9.16 to 11.45 | 62.8 |
| 11.45 to 13.74 | 37.5 |
| 13.74 to 16.03 | 45.1 |
| 16.03 to 18.32 | 56.4 |
| 18.32 to 20.61 | 19.0 |
| 20.61 to 22.90 | 23.4 |
| 22.90 to 25.19 | 52.5 |
| 25.19 to 27.48 | 8.2 |
| 27.48 to 29.77 | 1.0 |
| 29.77 to 32.05 | 9.9 |
| 32.05 to 34.34 | 7.1 |
| 34.34 to 36.63 | 4.5 |
| 36.63 to 38.92 | 3.5 |
| 38.92 to 41.21 | 0.1 |
| 41.21 to 43.50 | 1.3 |
| 43.50 to 45.79 | 0.6 |

| Mean free path up to (nm) | Share of the particle conductivity |
| --- | --- |
| 0.24 | 0.4% |
| 0.48 | 2.6% |
| 0.96 | 13.2% |
| 1.9 | 44.5% |
| 3.9 | 69.4% |
| 7.7 | 89.4% |
| 15 | 95.8% |

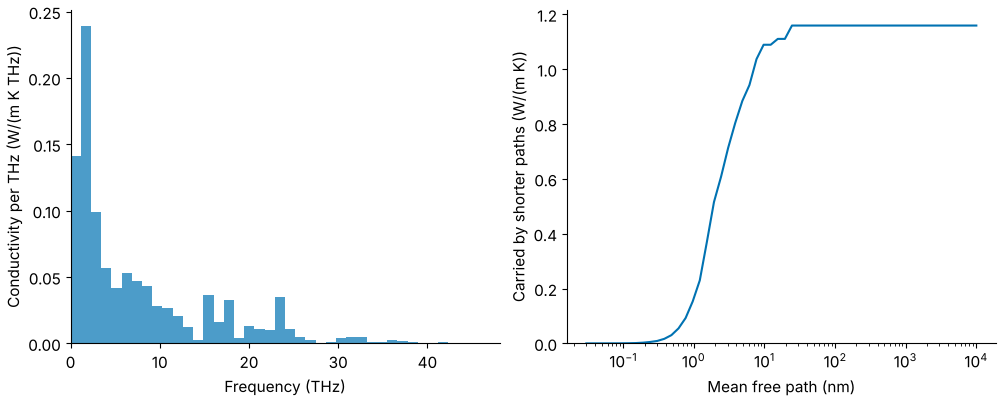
Which phonons of S1 carry the particle part of the conductivity at 300 K, by frequency (left) and accumulated over mean free path (right). Half of it comes from under 3.7 THz, and half from paths shorter than 2.2 nm.

Walls a distance L apart add a rate of about v/L to each mode. This is the mean conductivity with them, taking the terms between branches as unchanged, beside that of an isotopically pure crystal.

| T (K) | Large crystal | L = 10 nm | L = 30 nm | L = 100 nm | L = 1,000 nm | No isotopes |
| --- | --- | --- | --- | --- | --- | --- |
| 100 | 2.48 | 1.23 | 1.75 | 2.16 | 2.44 | 2.50 |
| 300 | 1.69 | 1.42 | 1.57 | 1.65 | 1.68 | 1.74 |
| 600 | 1.66 | 1.56 | 1.62 | 1.64 | 1.65 | 1.70 |

### Convergence

At 300 K, as means over directions in W/(m K):

| Run | Wave vectors | Range of the constants (Å) | As particles | Between branches | Total |
| --- | --- | --- | --- | --- | --- |
| Main | 112 | 4.80 | 1.159 | 0.528 | 1.686 |
| Coarser mesh | 54 | 4.80 | 0.681 | 0.675 | 1.357 |
| Coarser mesh and shorter range | 54 | 3.94 | 0.704 | 0.673 | 1.378 |

The bar below also uses the test against r²SCAN+rVV10 that was made for the thermal expansion, in which the potential's harmonic forces were 1.04 times DFT's, and its anharmonic ones 1.04 times.

The runs' differences give an error bar on the mean at 300 K. Where the finer mesh gives more, what a mesh misses is taken to go as its spacing. The particle part goes as the harmonic constants to the power 3.5, over the square of the cubic ones, and the coherence roughly as the root of the harmonic ones. Scaling each set to match DFT's forces gives the last two rows.

| Source | Arithmetic | Change (W/(m K)) |
| --- | --- | --- |
| Mesh, carried on to an endless one | (1.686 − 1.357)/(∛(112/54) − 1) | 1.195 |
| Range of the constants | 1.378 − 1.357 | 0.021 |
| The potential against DFT, in the particle part | 1.159 × (1.04²/1.04^3.5 − 1) | −0.066 |
| The potential against DFT, in the coherence | 0.528 × (1/√1.04 − 1) | −0.010 |

The root of the sum of their squares is 1.197 W/(m K).

A finite mesh misses the longest sound waves, and relaxation times treat collisions that keep the crystal momentum as if they resisted the flow. Both tend to make the value too low, and leaving out four-phonon scattering and defects makes it too high.

## The polymorph's values

At 300 K the mean is 1.7 ± 1.2 W/(m K). That bar is the mean's alone, and covers the mesh and the range of the third-order constants, and the potential's difference from DFT. It doesn't cover the harmonic supercell's size, four-phonon scattering, the shift of frequencies with temperature or defects, which may matter more.

At 300 K S1 conducts 1.64, 1.64 and 1.78 W/(m K) along its conventional axes a, b and c. Half of its particle part comes from mean free paths under 2.2 nm, and grains of 30 nm would bring the mean down to 1.57 W/(m K).

In S1 a coarser mesh changes the value at 300 K by −20%, so it isn't converged to better than that. With the force constants interpolated between the supercell's own wave vectors, S1 has imaginary modes down to 0.30i THz, which are left out of any sum that meets them. At q = (0, 1/2, 0) in the conventional cell's reciprocal axes, interpolation gives 0.21i THz, and a supercell that holds that wave vector gives 0.22i THz. So the potential has a weak instability there, and values that hang on the lowest modes are unsure. The potential has no spins, so magnetic order, its heat capacity and its coupling to the lattice are left out. For Ag in S1 50% of the rms force isn't harmonic at 600 K, so that element's motion is rough from there. No separate long-range electric term is added to the phonons, so the splitting of longitudinal from transverse optical modes is missing at Γ and rough near it. The values are for a perfect crystal, and assume that the phase survives at each temperature.


